# Powder patterns and thermal motion: Ca3Sc2P4O16, polymorph F1

DFT here is VASP in r²SCAN+rVV10.

The nominal charges in Ca3Sc2P4O16 are Ca +2, Sc +3, P +5 and O -2.

The phonons here are calculated in the learned interatomic potential that was used for the structure search.

A powder pattern is how a laboratory would recognise the phase. The lines' places follow from the cell by Bragg's law, λ = 2d sin θ, and their strengths from the structure factor F = Σ f·exp(−2π² g·U·g)·exp(2πi g·r), summed over the atoms. Here g is the reciprocal vector of length 1/d, r an atom's place, U its tensor of mean square displacements, and f its scattering strength. For X-rays f starts at the atomic number and falls with sin θ/λ, and for neutrons it's a fixed length, which doesn't grow with the atomic number. Both come from standard tables for neutral, natural atoms. The wavelength is set to λ = 1.5406 Å (copper Kα₁) throughout.

Polymorph F1's values are those of ordering F1-1 (P1, 50 atoms) alone. It stands for 100% of the weight at 300 K, which is its own and that of any other orderings that weren't calculated and are assigned to it. It is periodic, so disorder among the sites isn't included.

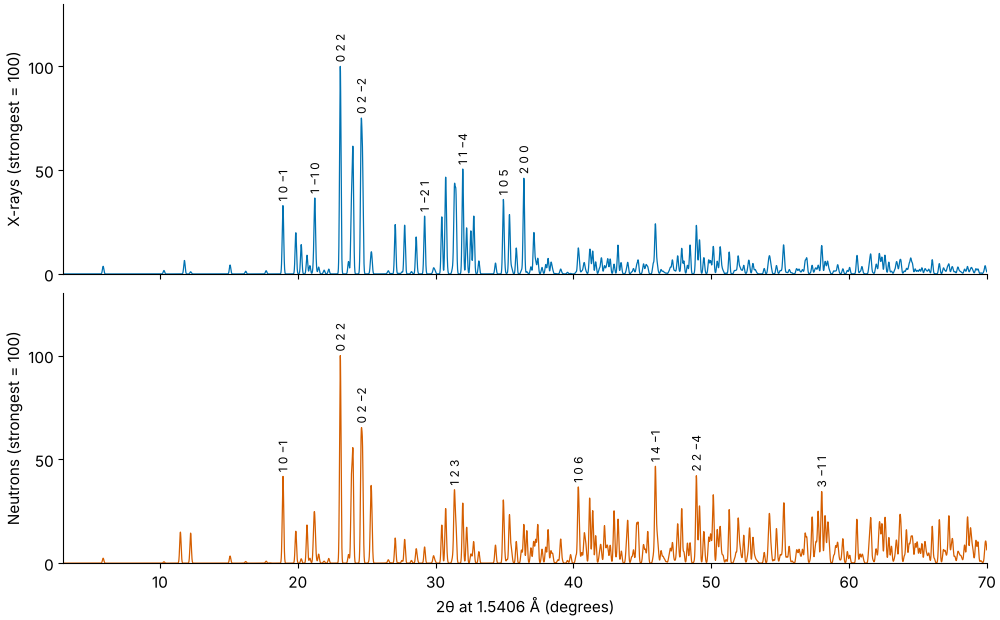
The calculated powder pattern of F1, for X-rays (top) and neutrons (bottom). Lines are given a full width of 0.12°, and some strong peaks are labelled, in the conventional cell of F1, by the reflection that adds the most at their top.

## Polymorph F1

DFT's static cell, in P1, has a = 4.920, b = 8.593 and c = 14.989 Å, with α = 85.8°, β = 89.6° and γ = 86.9°. The thermal strain comes from the learned potential's phonons in twelve strained cells. To first order it is the elastic compliance times Σ E·γ/V, where E is a mode's energy with its zero-point part, γ its Grüneisen tensor and V the volume. At 300 K that gives 0.40%, 0.34% and 0.43% along a, b and c. The cell then has a = 4.939, b = 8.622 and c = 15.053 Å, with α = 85.8°, β = 89.6° and γ = 86.9°, which is 1.2% larger in volume. The fractional coordinates are left as DFT's.

### Thermal motion

An atom of mass m has U = Σ E·e·e*/(m·ω²), averaged over the mesh's wave vectors and summed over the branches, where E is a mode's energy with its zero-point part and e the atom's part of its eigenvector. These come from the learned potential's harmonic phonons, on a mesh of 12×6×4. A finite mesh misses a little of the longest waves' motion. At 300 K the distinct sites have the following, in Å², with B = 8π²U for the mean.

| Element and Wyckoff letter | x | y | z | Least U | Middle | Greatest | Mean U | B |
| --- | --- | --- | --- | --- | --- | --- | --- | --- |
| O a | 0.5782 | 0.2142 | 0.4225 | 0.0051 | 0.0098 | 0.0179 | 0.0109 | 0.86 |
| O a | 0.1312 | 0.4595 | 0.4214 | 0.0049 | 0.0176 | 0.0190 | 0.0138 | 1.09 |
| O a | 0.4122 | 0.8532 | 0.3588 | 0.0046 | 0.0121 | 0.0169 | 0.0112 | 0.89 |
| O a | 0.1550 | 0.4143 | 0.2068 | 0.0045 | 0.0082 | 0.0097 | 0.0075 | 0.59 |
| O a | 0.4097 | 0.2240 | 0.9734 | 0.0060 | 0.0080 | 0.0143 | 0.0095 | 0.75 |
| O a | 0.8831 | 0.7043 | 0.0856 | 0.0044 | 0.0086 | 0.0164 | 0.0098 | 0.77 |
| O a | 0.1169 | 0.1899 | 0.3112 | 0.0050 | 0.0073 | 0.0128 | 0.0084 | 0.66 |
| O a | 0.5583 | 0.5964 | 0.2935 | 0.0053 | 0.0096 | 0.0118 | 0.0089 | 0.70 |
| O a | 0.6479 | 0.0133 | 0.0704 | 0.0051 | 0.0128 | 0.0154 | 0.0111 | 0.88 |
| O a | 0.7097 | 0.9858 | 0.5234 | 0.0053 | 0.0085 | 0.0127 | 0.0088 | 0.70 |
| O a | 0.7981 | 0.8497 | 0.2538 | 0.0052 | 0.0067 | 0.0123 | 0.0081 | 0.64 |
| O a | 0.0491 | 0.1502 | 0.1490 | 0.0047 | 0.0094 | 0.0099 | 0.0080 | 0.63 |
| O a | 0.3398 | 0.8026 | 0.1924 | 0.0050 | 0.0103 | 0.0134 | 0.0096 | 0.76 |
| O a | 0.6904 | 0.3078 | 0.2300 | 0.0049 | 0.0099 | 0.0102 | 0.0083 | 0.66 |
| O a | 0.7321 | 0.5018 | 0.5272 | 0.0042 | 0.0101 | 0.0150 | 0.0098 | 0.77 |
| O a | 0.7945 | 0.4576 | 0.0244 | 0.0044 | 0.0068 | 0.0110 | 0.0074 | 0.58 |
| O a | 0.8638 | 0.6829 | 0.9171 | 0.0048 | 0.0083 | 0.0141 | 0.0091 | 0.72 |
| O a | 0.6629 | 0.0032 | 0.9076 | 0.0048 | 0.0139 | 0.0164 | 0.0117 | 0.93 |
| O a | 0.9056 | 0.3392 | 0.8548 | 0.0048 | 0.0092 | 0.0144 | 0.0094 | 0.75 |
| O a | 0.3519 | 0.8442 | 0.6529 | 0.0055 | 0.0108 | 0.0114 | 0.0092 | 0.73 |
| O a | 0.9793 | 0.7274 | 0.4675 | 0.0050 | 0.0137 | 0.0159 | 0.0115 | 0.91 |
| O a | 0.8934 | 0.2896 | 0.6891 | 0.0051 | 0.0081 | 0.0126 | 0.0086 | 0.68 |
| O a | 0.6257 | 0.6042 | 0.7162 | 0.0045 | 0.0097 | 0.0130 | 0.0091 | 0.72 |
| O a | 0.1259 | 0.0946 | 0.7934 | 0.0045 | 0.0091 | 0.0106 | 0.0081 | 0.64 |
| O a | 0.2163 | 0.5389 | 0.5762 | 0.0055 | 0.0108 | 0.0124 | 0.0096 | 0.75 |
| O a | 0.2648 | 0.5644 | 0.0052 | 0.0052 | 0.0090 | 0.0177 | 0.0106 | 0.84 |
| O a | 0.3260 | 0.3564 | 0.7627 | 0.0046 | 0.0075 | 0.0131 | 0.0084 | 0.66 |
| O a | 0.4526 | 0.2087 | 0.5902 | 0.0044 | 0.0120 | 0.0243 | 0.0136 | 1.07 |
| O a | 0.7731 | 0.8698 | 0.7431 | 0.0049 | 0.0071 | 0.0111 | 0.0077 | 0.61 |
| O a | 0.3486 | 0.7615 | 0.8183 | 0.0047 | 0.0079 | 0.0109 | 0.0079 | 0.62 |
| O a | 0.2041 | 0.9620 | 0.9912 | 0.0046 | 0.0082 | 0.0106 | 0.0078 | 0.62 |
| O a | 0.2210 | 0.0386 | 0.4948 | 0.0043 | 0.0071 | 0.0150 | 0.0088 | 0.70 |
| P a | 0.0147 | 0.5526 | 0.4974 | 0.0038 | 0.0049 | 0.0065 | 0.0051 | 0.40 |
| P a | 0.4873 | 0.1175 | 0.5064 | 0.0041 | 0.0048 | 0.0054 | 0.0048 | 0.38 |
| P a | 0.5205 | 0.7757 | 0.2767 | 0.0042 | 0.0050 | 0.0055 | 0.0049 | 0.39 |
| P a | 0.9958 | 0.2645 | 0.2226 | 0.0042 | 0.0046 | 0.0051 | 0.0047 | 0.37 |
| P a | 0.4787 | 0.0469 | 0.9849 | 0.0035 | 0.0055 | 0.0073 | 0.0054 | 0.43 |
| P a | 0.9605 | 0.6036 | 0.0072 | 0.0045 | 0.0046 | 0.0053 | 0.0048 | 0.38 |
| P a | 0.0592 | 0.2725 | 0.7765 | 0.0041 | 0.0047 | 0.0053 | 0.0047 | 0.37 |
| P a | 0.5207 | 0.7722 | 0.7315 | 0.0044 | 0.0046 | 0.0056 | 0.0048 | 0.38 |
| Ca a | 0.4690 | 0.7600 | 0.5113 | 0.0059 | 0.0081 | 0.0087 | 0.0076 | 0.60 |
| Ca a | 0.9516 | 0.9689 | 0.3856 | 0.0051 | 0.0062 | 0.0107 | 0.0073 | 0.58 |
| Ca a | 0.5072 | 0.5377 | 0.1373 | 0.0047 | 0.0074 | 0.0104 | 0.0075 | 0.59 |
| Ca a | 0.9434 | 0.2190 | 0.9959 | 0.0048 | 0.0070 | 0.0093 | 0.0070 | 0.56 |
| Ca a | 0.5115 | 0.4945 | 0.8778 | 0.0061 | 0.0074 | 0.0111 | 0.0082 | 0.65 |
| Ca a | 0.0068 | 0.0372 | 0.6362 | 0.0054 | 0.0090 | 0.0105 | 0.0083 | 0.66 |
| Sc a | 0.3931 | 0.3728 | 0.3326 | 0.0044 | 0.0054 | 0.0063 | 0.0053 | 0.42 |
| Sc a | 0.9879 | 0.9080 | 0.1351 | 0.0044 | 0.0047 | 0.0066 | 0.0052 | 0.41 |
| Sc a | 0.9987 | 0.8904 | 0.8572 | 0.0044 | 0.0046 | 0.0066 | 0.0052 | 0.41 |
| Sc a | 0.5359 | 0.4153 | 0.6434 | 0.0043 | 0.0046 | 0.0056 | 0.0048 | 0.38 |

| T (K) | Mean U of O | Mean U of P | Mean U of Ca | Mean U of Sc |
| --- | --- | --- | --- | --- |
| 0 | 0.0035 | 0.0016 | 0.0024 | 0.0017 |
| 100 | 0.0045 | 0.0023 | 0.0033 | 0.0023 |
| 200 | 0.0068 | 0.0035 | 0.0054 | 0.0037 |
| 300 | 0.0094 | 0.0049 | 0.0076 | 0.0051 |
| 400 | 0.0122 | 0.0063 | 0.0100 | 0.0067 |
| 600 | 0.0178 | 0.0093 | 0.0148 | 0.0099 |
| 900 | 0.0263 | 0.0137 | 0.0221 | 0.0147 |

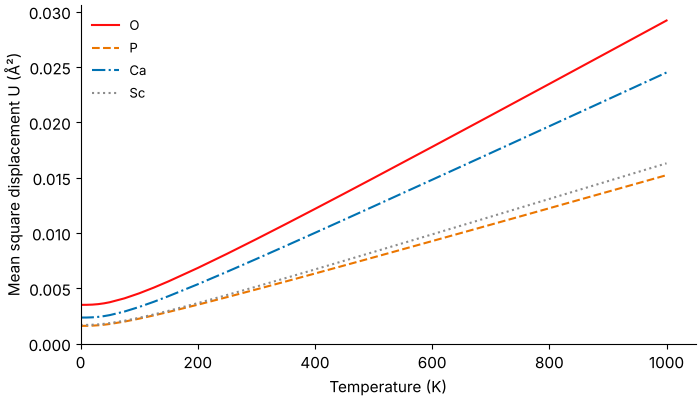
The harmonic mean square displacement along one direction in F1, averaged over directions and over each element's atoms. What remains at 0 K is zero-point motion.

### The strongest X-ray line, worked through

For 0 2 2, d = 3.8488 Å, so 2θ = 23.09° and sin θ/λ = 0.1299 per Å. Each element's sum is over its atoms in the calculated cell of 50, and holds their phases and thermal factors.

| Element | f (electrons) | Sum, real part | Imaginary part |
| --- | --- | --- | --- |
| O | 6.80 | 6.386 | 5.530 |
| P | 12.22 | 5.479 | 4.010 |
| Ca | 16.34 | −3.284 | −0.173 |
| Sc | 17.30 | −0.246 | 1.739 |

Adding f times each sum gives |F| = 125.4 electrons. The line's strength is |F|² times the number of equivalent reflections, 2, times the Lorentz and polarisation factor (1 + cos²2θ)/(sin²θ·cos θ) = 47.0. Neutrons have the same form without the factor 1 + cos²2θ.

### Lines

From 2θ = 3.1° to 70°, 438 distinct reflections reach 1% of the strongest for X-rays or for neutrons. These are the 150 strongest. Reflections that overlap are listed apart.

| h k l | d (Å) | 2θ (°) | Equivalents | X-ray F (electrons) | X-ray strength (strongest = 100) | Neutron F (fm) | Neutron strength (strongest = 100) |
| --- | --- | --- | --- | --- | --- | --- | --- |
| 0 1 1 | 7.6976 | 11.49 | 2 | 1.6 | 0.1 | 19.3 | 19.5 |
| 0 0 2 | 7.5068 | 11.78 | 2 | 19.1 | 9.2 | 1.2 | 0.1 |
| 0 1 −1 | 7.2316 | 12.23 | 2 | 8.0 | 1.5 | 20.2 | 18.8 |
| 1 0 1 | 4.6891 | 18.91 | 2 | 43.7 | 18.3 | 30.5 | 18.1 |
| 1 0 −1 | 4.6819 | 18.94 | 2 | 56.0 | 30.1 | 44.3 | 38.3 |
| 0 1 3 | 4.4667 | 19.86 | 2 | 56.9 | 28.1 | 33.6 | 20.0 |
| 1 1 0 | 4.3809 | 20.25 | 2 | 48.9 | 20.0 | 12.6 | 2.7 |
| 0 2 0 | 4.2933 | 20.67 | 2 | 39.9 | 12.8 | 38.2 | 23.9 |
| 0 1 −3 | 4.1938 | 21.17 | 2 | 33.2 | 8.4 | 36.0 | 20.3 |
| 1 −1 0 | 4.1794 | 21.24 | 2 | 79.7 | 48.1 | 37.2 | 21.6 |
| 1 1 2 | 3.8500 | 23.08 | 2 | 81.2 | 41.9 | 48.0 | 30.5 |
| 0 2 2 | 3.8488 | 23.09 | 2 | 125.4 | 100.0 | 86.8 | 100.0 |
| 0 0 4 | 3.7534 | 23.69 | 2 | 37.4 | 8.4 | 20.7 | 5.4 |
| 1 1 −2 | 3.7207 | 23.90 | 2 | 86.9 | 44.7 | 62.6 | 48.6 |
| −1 1 2 | 3.7039 | 24.01 | 2 | 118.4 | 82.1 | 73.6 | 66.7 |
| 0 2 −2 | 3.6158 | 24.60 | 2 | 129.0 | 92.6 | 78.0 | 71.4 |
| 1 −1 2 | 3.6014 | 24.70 | 2 | 113.2 | 70.7 | 74.4 | 64.5 |
| 1 0 3 | 3.5173 | 25.30 | 2 | 39.0 | 8.0 | 55.1 | 33.7 |
| 1 0 −3 | 3.5082 | 25.37 | 2 | 45.1 | 10.6 | 48.8 | 26.3 |
| 1 2 1 | 3.2908 | 27.07 | 2 | 86.0 | 33.7 | 40.2 | 15.8 |
| 1 2 −1 | 3.2113 | 27.76 | 2 | 87.8 | 33.3 | 40.0 | 14.9 |
| −1 2 1 | 3.1193 | 28.59 | 2 | 78.5 | 24.9 | 30.8 | 8.4 |
| 1 −2 1 | 3.0553 | 29.21 | 2 | 100.9 | 39.4 | 34.6 | 10.1 |
| 0 2 4 | 2.9329 | 30.45 | 2 | 104.8 | 38.9 | 55.3 | 23.9 |
| 1 1 4 | 2.9072 | 30.73 | 2 | 132.2 | 60.7 | 64.8 | 32.3 |
| 0 1 5 | 2.9006 | 30.80 | 2 | 62.1 | 13.3 | 25.9 | 5.2 |
| 0 3 1 | 2.8498 | 31.36 | 2 | 74.6 | 18.5 | 45.6 | 15.4 |
| 1 2 3 | 2.8490 | 31.37 | 2 | 104.9 | 36.5 | 61.2 | 27.7 |
| −1 1 4 | 2.8395 | 31.48 | 2 | 124.7 | 51.3 | 54.8 | 22.0 |
| 1 1 −4 | 2.7967 | 31.98 | 2 | 149.8 | 71.6 | 72.7 | 37.7 |
| 0 3 −1 | 2.7749 | 32.23 | 2 | 56.7 | 10.1 | 20.0 | 2.8 |
| 0 1 −5 | 2.7726 | 32.26 | 2 | 84.6 | 22.4 | 53.4 | 20.0 |
| 1 −1 4 | 2.7478 | 32.56 | 2 | 97.4 | 29.1 | 27.1 | 5.1 |
| −1 2 3 | 2.7327 | 32.75 | 2 | 55.1 | 9.2 | 32.1 | 7.0 |
| 0 2 −4 | 2.7296 | 32.78 | 2 | 103.0 | 32.0 | 32.8 | 7.3 |
| 1 2 −3 | 2.7008 | 33.14 | 2 | 54.8 | 8.9 | 32.9 | 7.2 |
| 1 −2 3 | 2.6085 | 34.35 | 2 | 51.5 | 7.2 | 41.5 | 10.8 |
| 1 0 5 | 2.5677 | 34.91 | 2 | 121.2 | 38.7 | 78.0 | 36.9 |
| 0 3 3 | 2.5659 | 34.94 | 2 | 61.8 | 10.0 | 12.6 | 1.0 |
| 1 3 0 | 2.5363 | 35.36 | 2 | 125.4 | 40.3 | 71.0 | 29.8 |
| 1 3 1 | 2.5281 | 35.48 | 2 | 36.6 | 3.4 | 37.0 | 8.0 |
| 0 0 6 | 2.5023 | 35.86 | 2 | 84.4 | 17.7 | 48.5 | 13.6 |
| 2 0 0 | 2.4659 | 36.41 | 2 | 164.7 | 65.2 | 65.6 | 24.2 |
| 1 3 2 | 2.4520 | 36.62 | 2 | 18.2 | 0.8 | 58.9 | 19.3 |
| 1 −3 0 | 2.4190 | 37.14 | 2 | 107.5 | 26.6 | 41.2 | 9.2 |
| −1 3 1 | 2.4109 | 37.27 | 2 | 47.6 | 5.2 | 43.7 | 10.3 |
| 1 −1 5 | 2.4013 | 37.42 | 2 | 68.1 | 10.5 | 65.7 | 23.0 |
| 2 1 −1 | 2.3664 | 37.99 | 2 | 49.5 | 5.4 | 40.0 | 8.3 |
| 1 −2 4 | 2.3557 | 38.17 | 2 | 49.7 | 5.3 | 50.0 | 12.9 |
| 2 −1 1 | 2.3027 | 39.09 | 2 | 37.8 | 2.9 | 51.8 | 13.2 |
| 1 0 6 | 2.2338 | 40.34 | 2 | 57.3 | 6.3 | 61.7 | 17.8 |
| 0 2 6 | 2.2333 | 40.35 | 2 | 65.5 | 8.2 | 51.1 | 12.2 |
| −1 2 5 | 2.2330 | 40.36 | 2 | 21.4 | 0.9 | 52.6 | 12.9 |
| 1 0 −6 | 2.2291 | 40.43 | 2 | 50.0 | 4.8 | 50.8 | 12.0 |
| 1 1 6 | 2.2105 | 40.79 | 2 | 49.2 | 4.5 | 53.6 | 13.1 |
| 1 3 −3 | 2.2049 | 40.90 | 2 | 32.2 | 1.9 | 50.4 | 11.5 |
| 2 2 0 | 2.1905 | 41.18 | 2 | 77.8 | 11.1 | 92.5 | 38.4 |
| 2 1 3 | 2.1873 | 41.24 | 2 | 71.1 | 9.2 | 32.7 | 4.8 |
| −1 1 6 | 2.1788 | 41.41 | 2 | 80.3 | 11.7 | 76.9 | 26.3 |
| 1 2 −5 | 2.1683 | 41.62 | 2 | 48.0 | 4.1 | 50.9 | 11.4 |
| 0 3 5 | 2.1510 | 41.97 | 2 | 34.9 | 2.1 | 44.2 | 8.5 |
| 1 1 −6 | 2.1370 | 42.26 | 2 | 56.2 | 5.5 | 73.5 | 23.2 |
| 2 2 2 | 2.1253 | 42.50 | 2 | 73.6 | 9.2 | 40.7 | 7.0 |
| 0 1 7 | 2.1172 | 42.67 | 2 | 76.5 | 9.9 | 44.7 | 8.4 |
| 0 4 2 | 2.1046 | 42.94 | 2 | 43.4 | 3.1 | 66.6 | 18.5 |
| 2 −1 3 | 2.1033 | 42.97 | 2 | 41.6 | 2.9 | 55.8 | 13.0 |
| −1 3 4 | 2.0911 | 43.23 | 2 | 102.5 | 17.2 | 65.8 | 17.8 |
| 2 −2 0 | 2.0897 | 43.26 | 2 | 41.6 | 2.8 | 51.4 | 10.9 |
| 2 0 4 | 2.0634 | 43.84 | 2 | 32.7 | 1.7 | 44.3 | 7.9 |
| 2 0 −4 | 2.0585 | 43.95 | 2 | 54.3 | 4.7 | 68.8 | 19.0 |
| 1 3 −4 | 2.0404 | 44.36 | 2 | 47.7 | 3.5 | 45.2 | 8.0 |
| −2 2 2 | 2.0305 | 44.59 | 2 | 59.5 | 5.4 | 76.3 | 22.8 |
| 0 4 −2 | 2.0256 | 44.70 | 2 | 73.6 | 8.2 | 76.1 | 22.5 |
| 1 4 0 | 2.0088 | 45.10 | 2 | 62.3 | 5.8 | 50.5 | 9.8 |
| 2 −2 2 | 1.9962 | 45.40 | 2 | 54.5 | 4.4 | 72.0 | 19.6 |
| 1 4 −1 | 1.9733 | 45.95 | 2 | 145.8 | 30.4 | 120.7 | 54.0 |
| 2 −1 4 | 1.9684 | 46.07 | 2 | 62.5 | 5.5 | 62.2 | 14.3 |
| −1 4 1 | 1.9301 | 47.04 | 2 | 50.4 | 3.4 | 46.6 | 7.7 |
| 1 4 3 | 1.9102 | 47.57 | 2 | 90.0 | 10.7 | 75.2 | 19.8 |
| 1 −4 1 | 1.8991 | 47.86 | 2 | 109.2 | 15.5 | 90.2 | 28.1 |
| 2 3 −1 | 1.8931 | 48.02 | 2 | 81.9 | 8.7 | 44.7 | 6.9 |
| 2 3 2 | 1.8837 | 48.27 | 2 | 61.0 | 4.8 | 53.1 | 9.6 |
| 0 0 8 | 1.8767 | 48.47 | 2 | 124.6 | 19.7 | 61.4 | 12.8 |
| 2 2 −4 | 1.8604 | 48.92 | 2 | 136.2 | 23.0 | 105.8 | 37.3 |
| −2 1 5 | 1.8596 | 48.94 | 2 | 82.3 | 8.4 | 66.2 | 14.6 |
| 2 1 −5 | 1.8566 | 49.02 | 2 | 66.0 | 5.4 | 49.0 | 8.0 |
| 1 2 7 | 1.8525 | 49.14 | 2 | 64.9 | 5.2 | 47.6 | 7.5 |
| −2 2 4 | 1.8520 | 49.16 | 2 | 121.4 | 18.1 | 92.6 | 28.4 |
| −1 4 3 | 1.8409 | 49.47 | 2 | 84.7 | 8.7 | 63.8 | 13.3 |
| 2 −1 5 | 1.8288 | 49.82 | 2 | 88.2 | 9.3 | 69.2 | 15.5 |
| 2 3 3 | 1.8243 | 49.95 | 2 | 81.4 | 7.8 | 66.4 | 14.2 |
| −1 2 7 | 1.8177 | 50.15 | 2 | 109.1 | 14.0 | 104.1 | 34.7 |
| −2 3 1 | 1.8162 | 50.19 | 2 | 67.7 | 5.4 | 52.4 | 8.8 |
| 0 4 −4 | 1.8079 | 50.44 | 2 | 83.4 | 8.0 | 77.1 | 18.9 |
| 2 −2 4 | 1.8007 | 50.65 | 2 | 124.2 | 17.7 | 82.5 | 21.4 |
| 0 3 7 | 1.7793 | 51.31 | 2 | 115.9 | 14.9 | 104.5 | 33.7 |
| 2 0 6 | 1.7586 | 51.95 | 2 | 102.9 | 11.5 | 87.8 | 23.3 |
| 2 3 4 | 1.7460 | 52.36 | 2 | 74.1 | 5.8 | 76.5 | 17.4 |
| 1 −2 7 | 1.7326 | 52.79 | 2 | 53.7 | 3.0 | 81.2 | 19.4 |
| 1 4 5 | 1.7253 | 53.03 | 2 | 45.0 | 2.1 | 58.3 | 9.9 |
| 1 −1 8 | 1.6913 | 54.19 | 2 | 60.0 | 3.5 | 57.4 | 9.3 |
| 1 −3 6 | 1.6894 | 54.26 | 2 | 78.3 | 6.0 | 65.9 | 12.2 |
| 2 −3 3 | 1.6865 | 54.35 | 2 | 65.1 | 4.1 | 52.1 | 7.6 |
| 0 2 −8 | 1.6757 | 54.74 | 2 | 72.7 | 5.1 | 85.5 | 20.3 |
| 0 5 3 | 1.6617 | 55.23 | 2 | 125.3 | 14.8 | 86.4 | 20.4 |
| 0 3 −7 | 1.6597 | 55.31 | 2 | 78.2 | 5.7 | 85.0 | 19.7 |
| 1 5 0 | 1.6500 | 55.66 | 2 | 52.0 | 2.5 | 59.2 | 9.5 |
| 0 3 8 | 1.6242 | 56.62 | 2 | 54.3 | 2.6 | 56.1 | 8.3 |
| 2 1 7 | 1.6192 | 56.81 | 2 | 55.1 | 2.7 | 61.2 | 9.8 |
| 0 1 −9 | 1.6158 | 56.94 | 2 | 97.2 | 8.3 | 67.3 | 11.8 |
| 0 5 4 | 1.6062 | 57.31 | 2 | 60.7 | 3.2 | 55.1 | 7.8 |
| 2 4 −2 | 1.6057 | 57.34 | 2 | 49.9 | 2.2 | 82.6 | 17.6 |
| 3 −1 0 | 1.5986 | 57.61 | 2 | 58.5 | 2.9 | 64.5 | 10.6 |
| 1 −5 0 | 1.5950 | 57.75 | 2 | 64.4 | 3.5 | 99.4 | 25.2 |
| 0 5 −3 | 1.5894 | 57.98 | 2 | 89.1 | 6.7 | 84.3 | 18.0 |
| 3 −1 1 | 1.5878 | 58.04 | 2 | 73.6 | 4.6 | 80.7 | 16.5 |
| 2 1 −7 | 1.5829 | 58.24 | 2 | 67.0 | 3.7 | 83.9 | 17.7 |
| 1 0 9 | 1.5815 | 58.30 | 2 | 53.5 | 2.4 | 60.3 | 9.1 |
| 1 −2 8 | 1.5775 | 58.46 | 2 | 65.2 | 3.5 | 76.1 | 14.5 |
| 1 5 4 | 1.5512 | 59.55 | 2 | 41.6 | 1.4 | 65.0 | 10.3 |
| −1 3 8 | 1.5277 | 60.56 | 2 | 73.4 | 4.1 | 81.2 | 15.6 |
| 2 −3 5 | 1.5267 | 60.60 | 2 | 86.7 | 5.7 | 56.6 | 7.6 |
| 3 1 4 | 1.5050 | 61.57 | 2 | 103.9 | 8.0 | 95.9 | 21.3 |
| 2 0 −8 | 1.4915 | 62.19 | 2 | 121.7 | 10.7 | 76.1 | 13.2 |
| 2 4 −4 | 1.4901 | 62.26 | 2 | 70.8 | 3.6 | 74.4 | 12.6 |
| 3 1 −4 | 1.4871 | 62.39 | 2 | 119.5 | 10.2 | 100.6 | 22.9 |
| −1 4 7 | 1.4827 | 62.60 | 2 | 123.0 | 10.7 | 91.9 | 19.0 |
| −2 4 4 | 1.4815 | 62.66 | 2 | 55.3 | 2.2 | 62.0 | 8.7 |
| −3 1 4 | 1.4766 | 62.89 | 2 | 105.8 | 7.9 | 83.3 | 15.6 |
| 1 5 −4 | 1.4728 | 63.07 | 2 | 44.8 | 1.4 | 58.5 | 7.6 |
| 3 −1 4 | 1.4650 | 63.45 | 2 | 93.6 | 6.0 | 70.3 | 10.9 |
| 3 3 0 | 1.4603 | 63.67 | 2 | 95.6 | 6.3 | 96.7 | 20.6 |
| 3 2 4 | 1.4586 | 63.75 | 2 | 80.6 | 4.4 | 71.6 | 11.3 |
| 1 2 −9 | 1.4580 | 63.78 | 2 | 71.6 | 3.5 | 60.0 | 7.9 |
| 0 2 10 | 1.4503 | 64.16 | 2 | 67.9 | 3.1 | 94.1 | 19.3 |
| 0 5 −5 | 1.4463 | 64.36 | 2 | 94.3 | 6.0 | 69.8 | 10.6 |
| 1 −3 8 | 1.4416 | 64.60 | 2 | 96.6 | 6.2 | 73.1 | 11.5 |
| 3 1 −5 | 1.4236 | 65.52 | 2 | 50.5 | 1.6 | 61.4 | 8.0 |
| 2 5 3 | 1.4136 | 66.04 | 2 | 117.1 | 8.7 | 99.3 | 20.6 |
| 3 2 5 | 1.4038 | 66.56 | 2 | 82.3 | 4.2 | 99.2 | 20.3 |
| 1 −4 7 | 1.3911 | 67.25 | 2 | 98.5 | 5.9 | 113.9 | 26.4 |
| 0 2 −10 | 1.3863 | 67.51 | 2 | 65.6 | 2.6 | 67.6 | 9.3 |
| 2 5 −3 | 1.3672 | 68.58 | 2 | 81.6 | 3.9 | 98.5 | 19.3 |
| −2 4 6 | 1.3663 | 68.63 | 2 | 46.4 | 1.3 | 75.2 | 11.2 |
| 0 1 11 | 1.3633 | 68.81 | 2 | 62.7 | 2.3 | 97.4 | 18.8 |
| 2 −5 1 | 1.3619 | 68.89 | 2 | 76.5 | 3.4 | 67.7 | 9.0 |
| −3 2 5 | 1.3603 | 68.98 | 2 | 60.6 | 2.1 | 62.8 | 7.8 |
| 3 1 −6 | 1.3563 | 69.21 | 2 | 49.4 | 1.4 | 79.7 | 12.4 |
| −3 1 6 | 1.3539 | 69.35 | 2 | 63.9 | 2.3 | 66.7 | 8.7 |
| −2 5 3 | 1.3450 | 69.88 | 2 | 97.0 | 5.3 | 71.6 | 9.9 |

## Limits

Texture, absorption, anomalous scattering and diffuse scattering are left out. Each ordering is periodic, so lines that come only from its order would be weaker, broader or absent in a disordered sample. No separate long-range electric term is added to the phonons, so the splitting of longitudinal from transverse optical modes is missing at Γ and rough near it.
